# Growing a film: the amorphous limit and substrates: PtPb3Cl10, polymorph S6

The nominal charges in PtPb3Cl10 are Pt +4, Pb +2 and Cl -1.

Five copies of S1, of 112 atoms each, were melted in the learned potential at 2000 K, which is superheated and no melting point, and held there for 8 ps. Each liquid was relaxed as it stood, and also cooled from 1500 to 400 K at 34.4 K/ps and then relaxed.

To melt it, the crystal was expanded and heated in steps. The slowest element's mean square displacement in each step, as the median of the five, and then in each held liquid over its second half:
```
1200 K  1.21 Å²
1600 K  3.31 Å²
2000 K  4.70 Å²
in the liquids: 6.1 17.3 4.7 10.0 10.2 Å²
```

Energies in meV/atom at 0 K. Strongest Bragg peak (S1 has 0.65; above 0.5 not counted as a glass). Share of the nominal anions bonded to another one.
```
melt  quench   E - E(S1)  V/V(S1)  Bragg peak  paired anions
   1  at once     +118.0     1.05        0.15           0.12
   2  at once     +141.9     1.06        0.12           0.15
   3  at once     +118.3     1.06        0.12           0.12
   4  at once     +102.4     1.01        0.14           0.12
   5  at once     +131.0     1.07        0.13           0.15
   1  cooled       +86.7     1.07        0.15           0.10
   2  cooled      +106.0     1.06        0.10           0.12
   3  cooled       +89.0     1.10        0.15           0.10
   4  cooled       +85.4     1.10        0.17           0.10
   5  cooled      +107.9     1.07        0.16           0.15
at once: 5 glasses, lowest +102.4, mean +122.3, standard deviation 14.9
cooled: 5 glasses, lowest +85.4, mean +95.0, standard deviation 11.0
```

The samples are small and were cooled in picoseconds, so a real amorphous film would lie lower, and the limit is an upper bound. The standard deviation is between melts, and leaves out the error of the potential. Only lattices were compared, with nothing calculated of the interface or of reactions at it. Matches in large cells often arise by chance. The glasses have more bonds between anions than the crystal, so they aren't quite the same compound in another arrangement.

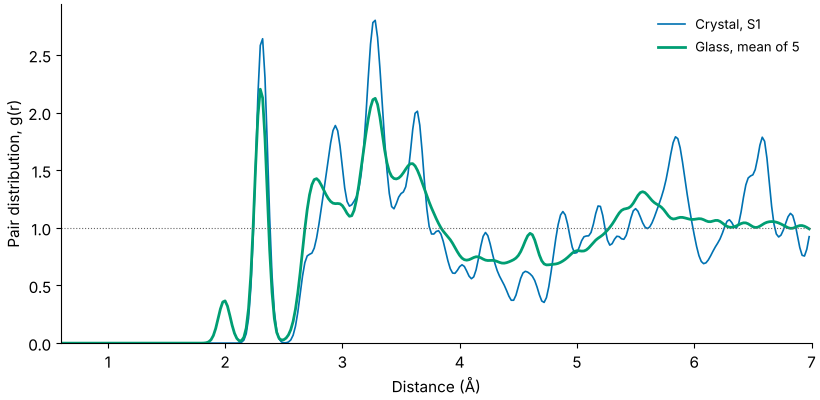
The pair distribution of all atoms in S1 and in the cooled glasses, broadened by 0.05 Å.

Each close polymorph's matches follow. Planes are indexed in the conventional cell on the first line, and a positive strain stretches the film.

```
S6: Cc, a b c 15.390 11.279 10.687, angles 90.0 126.6 90.0, from DFT
substrate  face        film plane  cells, film:substrate  area (Å²)  film's strains (%)
SrTiO3     (1 1 0)     (0 0 1)                       1:4       85.9  +1.29 -2.28
LiF        (0 0 1)     (2 0 -1)                     1:12       94.9  -0.27 -2.84
substrates that match: 2 of 29
```

```
S5: P-1, a b c 7.665 8.526 11.651, angles 87.6 85.7 80.8, from DFT
substrate  face        film plane  cells, film:substrate  area (Å²)  film's strains (%)
Au         (1 1 1)     (0 0 1)                       1:9       65.6  +2.66 -0.92
ZnO        (0 0 0 1)   (1 0 0)                      1:11       99.4  +0.60 -0.41
MgO        (1 1 0)     (1 0 0)                       1:8       99.2  +2.73 -2.75
BaF2       (1 1 0)     (0 1 -1)                      1:4      107.5  -0.72 -2.93
substrates that match: 4 of 29
```

```
S1: P-1, a b c 6.602 9.897 11.711, angles 89.6 79.6 86.1, from DFT
substrate  face        film plane  cells, film:substrate  area (Å²)  film's strains (%)
Cu         (1 1 1)     (0 1 -1)                     1:18       98.8  +0.91 -2.00
Au         (1 1 1)     (1 0 0)                      1:16      116.6  +1.61 -0.96
MgAl2O4    (1 1 1)     (1 0 0)                       1:4      112.6  -0.14 -2.67
substrates that match: 3 of 29
```

```
S7: P-1, a b c 9.039 9.107 9.681, angles 105.0 106.7 100.9, from DFT
substrate  face        film plane  cells, film:substrate  area (Å²)  film's strains (%)
Cu         (1 1 1)     (1 0 -1)                     1:17       93.3  +1.25 -2.26
Al2O3      (0 1 -1 2)  (1 -1 0)                      1:4       97.2  -1.31 -2.52
substrates that match: 2 of 29
```

```
S12: P2_1, a b c 7.230 12.388 8.431, angles 90.0 99.0 90.0, from DFT
substrate  face        film plane  cells, film:substrate  area (Å²)  film's strains (%)
Pt         (1 1 1)     (0 1 0)                       1:9       60.1  +2.17 -2.21
InP        (1 1 1)     (0 0 1)                       1:6       90.0  +0.81 -0.29
MgO        (0 0 1)     (1 0 0)                      1:12      105.2  +1.39 -0.68
LiF        (0 0 1)     (0 1 0)                      2:15      118.6  +1.36 -2.80
substrates that match: 4 of 29
```

```
S2: P1, a b c 6.622 11.474 15.318, angles 99.6 95.6 98.5, from DFT
substrate  face        film plane  cells, film:substrate  area (Å²)  film's strains (%)
Cu         (1 1 1)     (0 1 0)                      1:19      104.3  +2.76 +0.56
ZnO        (0 0 0 1)   (0 1 -1)                     1:12      108.5  -2.20 -2.83
CaF2       (1 1 1)     (0 1 -1)                      1:9      114.2  +0.34 -0.32
Si         (1 1 1)     (0 1 -1)                      1:9      115.1  +0.74 +0.08
GaP        (1 1 1)     (0 1 -1)                      1:9      115.3  +0.83 +0.17
substrates that match: 5 of 29
```

```
S3: P-1, a b c 6.498 9.065 13.687, angles 105.7 96.4 92.9, from DFT
substrate  face        film plane  cells, film:substrate  area (Å²)  film's strains (%)
MgF2       (1 1 0)     (0 0 1)                       1:3       59.1  +2.79 -2.32
Cu         (1 1 1)     (0 0 1)                      1:11       60.4  +2.51 +0.14
ZnO        (0 0 0 1)   (0 1 -1)                     1:10       90.4  +0.65 -1.85
substrates that match: 3 of 29
```

```
S11: P1, a b c 7.553 8.495 23.621, angles 88.9 87.9 81.1, from DFT
substrates that match: 0 of 29
```

```
S4: P1, a b c 6.598 11.497 15.378, angles 99.8 100.5 92.1, from DFT
substrate  face        film plane  cells, film:substrate  area (Å²)  film's strains (%)
CaF2       (1 1 1)     (0 0 1)                       1:6       76.1  +2.07 -1.63
Si         (1 1 1)     (0 0 1)                       1:6       76.7  +2.48 -1.23
GaP        (1 1 1)     (0 0 1)                       1:6       76.9  +2.57 -1.15
Cu         (1 1 1)     (0 0 1)                      1:14       76.9  +2.57 -1.15
ZnO        (0 0 0 1)   (0 1 -1)                     1:12      108.5  -1.98 -2.83
substrates that match: 5 of 29
```

```
S8: P-1, a b c 6.629 15.128 15.490, angles 80.3 84.9 81.1, from DFT
substrate  face        film plane  cells, film:substrate  area (Å²)  film's strains (%)
Cu         (1 1 1)     (0 1 0)                      1:19      104.3  +1.51 +0.47
MgO        (0 0 1)     (0 0 1)                      1:11       96.4  +0.22 -2.91
substrates that match: 2 of 29
```

Those substrates' conventional cells, in Å, as relaxed in r²SCAN+rVV10:
```
SrTiO3   Pm-3m     3.897 3.897 3.897
LiF      Fm-3m     3.977 3.977 3.977
Au       Fm-3m     4.103 4.103 4.103
ZnO      P6_3mc    3.231 3.231 5.201
MgO      Fm-3m     4.187 4.187 4.187
BaF2     Fm-3m     6.166 6.166 6.166
Cu       Fm-3m     3.561 3.561 3.561
MgAl2O4  Fd-3m     8.064 8.064 8.064
Al2O3    R-3c      4.750 4.750 12.962
Pt       Fm-3m     3.929 3.929 3.929
InP      F-43m     5.887 5.887 5.887
CaF2     Fm-3m     5.413 5.413 5.413
Si       Fd-3m     5.434 5.434 5.434
GaP      F-43m     5.439 5.439 5.439
MgF2     P4_2/mnm  4.595 4.595 3.030
```
